# The statistical mechanics of Na15TaVSbO15

The nominal charges in Na15TaVSbO15 are Na +1, Ta +5, V +5, Sb +5 and O -2. This works out the orderings within each of its polymorphs, which polymorph is lowest at each temperature, and whether it would split into other compounds. These energies come from a learned interatomic potential, not from DFT, and are for static structures at zero pressure. Heights are in meV per atom above the lowest state that the search found. A structure is given by its space group, its conventional cell in Å and degrees, and one atom of each site, with its Wyckoff position and fractional coordinates. Wave vectors and meshes refer to the primitive cell that was calculated, which isn't always the one printed. An atom's neighbours are those within 1.2 times the distance of its nearest, with each distance scaled by the two atoms' covalent radii, and any within the sum of those radii.

## Exchanges

The energy in eV to exchange two atoms and relax, from the cheapest to the dearest exchange tried:
In S1, in a cell of 33 atoms: Na with V, 1.16 to 6.76; Na with Sb, 5.35 to 8.17; Na with Ta, 1.69 to 8.58; V with Sb, 3.55; V with Ta, 1.63; Sb with Ta, 0.26.
In S2, in a cell of 33 atoms: Na with V, 1.64 to 5.87; Na with Sb, 6.58 to 9.16; Na with Ta, 1.68 to 9.07; V with Sb, 3.60; V with Ta, 1.64; Sb with Ta, 0.26.
In S3, in a cell of 33 atoms: Na with V, 3.03 to 6.99; Na with Sb, 4.79 to 8.50; Na with Ta, 1.59 to 7.16; V with Sb, 3.41; V with Ta, 1.51; Sb with Ta, 0.22.
In S464, in a cell of 33 atoms: Na with V, 0.17 to 9.02; Na with Sb, 0.15 to 8.67; Na with Ta, 0.20 to 8.99; V with Sb, 0.02; V with Ta, 0.00; Sb with Ta, -0.04.

## Framework F1

Framework F1 was taken from state S1. In its cell of 33 atoms, V, Sb and Ta share sites, which gives 6 arrangements. With the shared sites taken as alike it has space group Cm, and 2 symmetry operations map the cell on itself. Symmetry leaves 6 distinct ones, and all were relaxed.

At 300 K, kT = 0.02585 eV. For F1, the 6 largest terms g exp(−ΔE/kT), with ΔE in eV for the cell of 33 atoms above its lowest ordering, and g the number of arrangements that an ordering stands for:
1 × exp(−0.0000/0.02585) = 1
1 × exp(−0.2590/0.02585) = 4.459e-05
1 × exp(−1.6323/0.02585) = 3.788e-28
1 × exp(−2.1563/0.02585) = 5.978e-37
1 × exp(−3.3201/0.02585) = 1.678e-56
1 × exp(−3.5504/0.02585) = 2.266e-60
Z = 1, so F = −kT ln Z = 0.0000 eV for the cell, or 0.00 meV/atom. The mean ΔE is 0.0000 eV, so S = ln Z + ⟨ΔE⟩/kT = 0.000 + 0.000 = 0.000 k for the cell, against ln 6 = 1.792 k for a random arrangement.

The lowest ordering of F1:
Cm; a 16.694, b 9.812, c 5.720, α 90.0, β 108.1, γ 90.0
Na 4b 0.716 0.307 0.745
Na 4b 0.211 0.674 0.260
Na 4b 0.039 0.836 0.901
Na 4b 0.037 0.693 0.409
Na 2a 0.525 0.500 0.343
Na 4b 0.869 0.323 0.544
Na 4b 0.868 0.152 0.087
Na 2a 0.861 0.500 0.044
Na 2a 0.227 0.500 0.820
Ta 2a 0.714 0.500 0.303
V 2a 0.050 0.500 0.837
Sb 2a 0.374 0.500 0.585
O 2a 0.449 0.500 0.933
O 4b 0.111 0.642 0.832
O 2a 0.297 0.500 0.239
O 2a 0.013 0.500 0.087
O 2a 0.784 0.500 0.626
O 4b 0.948 0.147 0.501
O 4b 0.303 0.647 0.670
O 2a 0.969 0.500 0.568
O 4b 0.769 0.637 0.152
O 4b 0.131 0.142 0.312
Na has 4 or 5 O at 2.24–2.59 Å; Ta has 5 O at 1.86–1.99 Å; V has 4 O at 1.70–1.73 Å; Sb has 6 O at 2.00–2.05 Å.
Volume 13.49 Å³/atom. Energy 0.0 meV/atom.

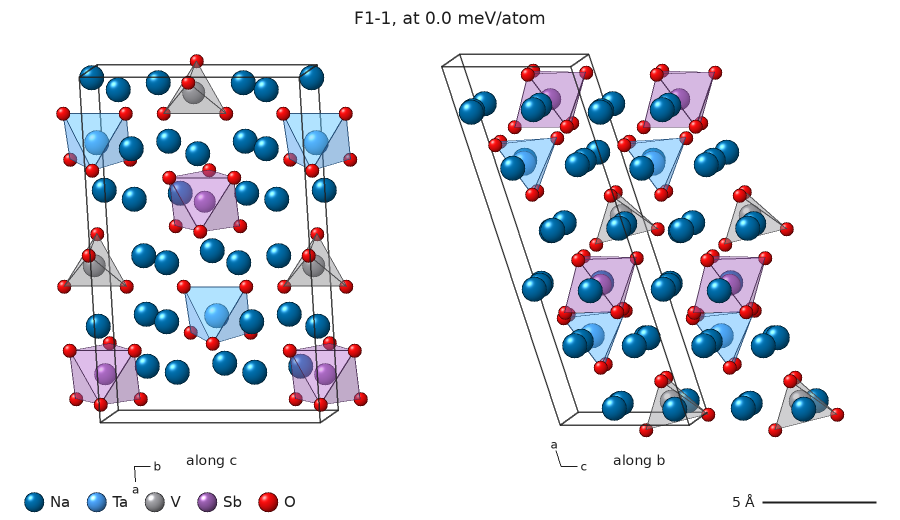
F1-1, at 0.0 meV/atom, seen along c (left) and along b (right), with its conventional cell outlined. Polyhedra are drawn round Ta, V and Sb, and the bonds of Na are left out.

The special quasirandom structure of F1, relaxed:
Cm; a 16.758, b 9.836, c 5.705, α 90.0, β 108.8, γ 90.0
Na 4b 0.215 0.813 0.743
Na 4b 0.712 0.180 0.261
Na 4b 0.546 0.347 0.900
Na 4b 0.537 0.200 0.402
Na 2a 0.027 0.000 0.347
Na 4b 0.364 0.823 0.537
Na 4b 0.370 0.647 0.085
Na 2a 0.361 0.000 0.076
Na 2a 0.727 0.000 0.813
Ta 2a 0.548 0.000 0.838
V 2a 0.214 0.000 0.311
Sb 2a 0.874 0.000 0.584
O 2a 0.950 0.000 0.934
O 4b 0.613 0.151 0.826
O 2a 0.795 0.000 0.235
O 2a 0.512 0.000 0.116
O 2a 0.280 0.000 0.614
O 4b 0.448 0.647 0.500
O 4b 0.803 0.147 0.670
O 2a 0.458 0.000 0.551
O 4b 0.262 0.128 0.158
O 4b 0.134 0.135 0.318
Na has 4 or 5 O at 2.22–2.67 Å; Ta has 4 O at 1.83–1.86 Å; V has 5 O at 1.73–1.89 Å, not counting any longer bonds; Sb has 6 O at 1.99–2.05 Å.
Volume 13.49 Å³/atom. Energy +49.4 meV/atom.

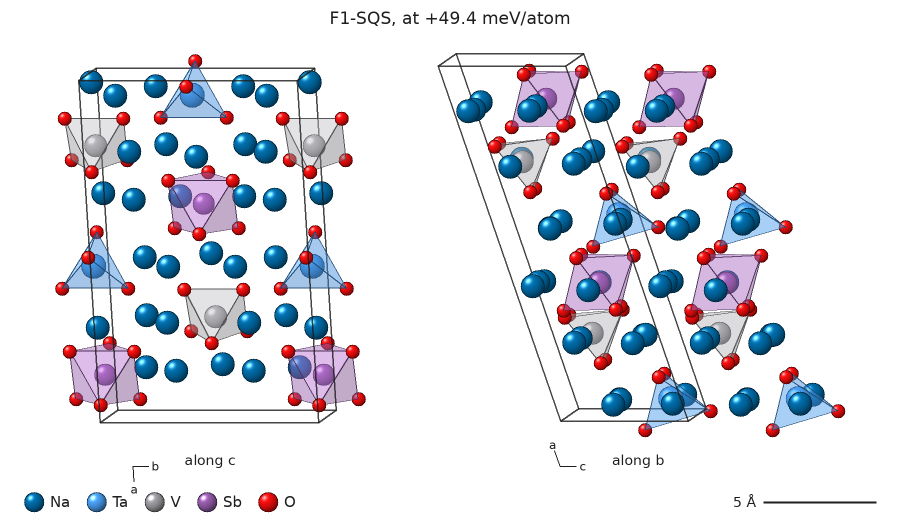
F1-SQS, at +49.4 meV/atom, seen along c (left) and along b (right), with its conventional cell outlined. Polyhedra are drawn round Ta, V and Sb, and the bonds of Na are left out.

## Framework F2

Framework F2 was taken from state S2. In its cell of 33 atoms, V, Sb and Ta share sites, which gives 6 arrangements. With the shared sites taken as alike it has space group P1, and 1 symmetry operations map the cell on itself. Symmetry leaves 6 distinct ones, and all were relaxed.

At 300 K, kT = 0.02585 eV. For F2, the 6 largest terms g exp(−ΔE/kT), with ΔE in eV for the cell of 33 atoms above its lowest ordering, and g the number of arrangements that an ordering stands for:
1 × exp(−0.0000/0.02585) = 1
1 × exp(−0.2566/0.02585) = 4.895e-05
1 × exp(−1.6410/0.02585) = 2.704e-28
1 × exp(−2.1778/0.02585) = 2.601e-37
1 × exp(−3.3282/0.02585) = 1.224e-56
1 × exp(−3.5988/0.02585) = 3.483e-61
Z = 1, so F = −kT ln Z = 0.0000 eV for the cell, or 0.00 meV/atom. The mean ΔE is 0.0000 eV, so S = ln Z + ⟨ΔE⟩/kT = 0.000 + 0.000 = 0.001 k for the cell, against ln 6 = 1.792 k for a random arrangement.

The lowest ordering of F2:
P1; a 5.731, b 9.685, c 9.724, α 61.2, β 73.4, γ 74.8
Na 0.141 0.485 0.791
Na 0.413 0.492 0.500
Na 0.151 0.788 0.489
Na 0.887 0.797 0.794
Na 0.973 0.653 0.307
Na 0.972 0.306 0.660
Na 0.489 0.177 0.798
Na 0.178 0.127 0.140
Na 0.687 0.316 0.966
Na 0.678 0.965 0.319
Na 0.489 0.802 0.181
Na 0.339 0.975 0.634
Na 0.783 0.522 0.102
Na 0.860 0.100 0.508
Na 0.315 0.648 0.973
Ta 0.932 0.986 0.984
V 0.439 0.288 0.337
Sb 0.647 0.643 0.645
O 0.937 0.040 0.761
O 0.900 0.760 0.045
O 0.608 0.056 0.057
O 0.568 0.714 0.427
O 0.561 0.424 0.724
O 0.091 0.897 0.168
O 0.360 0.493 0.244
O 0.246 0.176 0.342
O 0.453 0.234 0.532
O 0.738 0.862 0.571
O 0.722 0.575 0.865
O 0.996 0.565 0.567
O 0.298 0.718 0.720
O 0.730 0.244 0.242
O 0.076 0.179 0.906
Na has 4 or 5 O at 2.22–2.70 Å (uncounted ones from 2.74); Ta has 5 O at 1.86–2.01 Å; V has 4 O at 1.72–1.73 Å; Sb has 6 O at 2.00–2.05 Å.
Volume 13.58 Å³/atom. Energy +0.1 meV/atom.

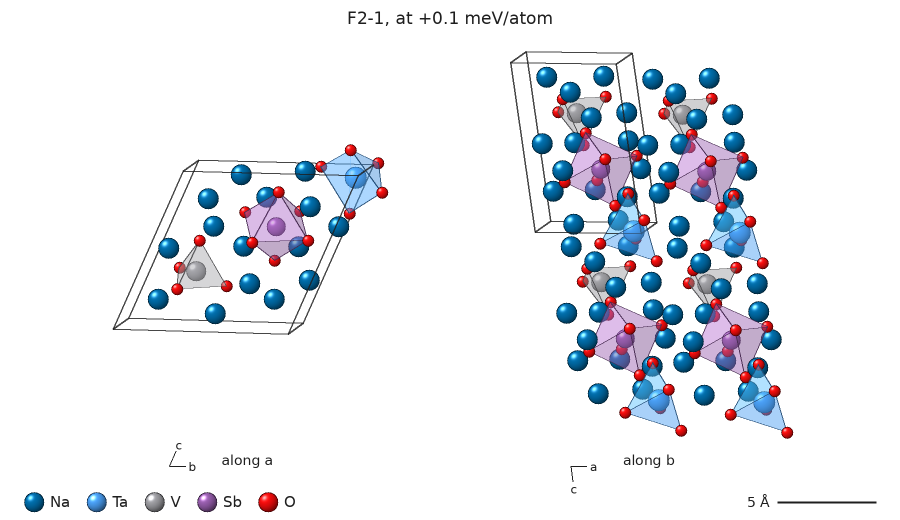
F2-1, at +0.1 meV/atom, seen along a (left) and along b (right), with its conventional cell outlined. Polyhedra are drawn round Ta, V and Sb, and the bonds of Na are left out.

The special quasirandom structure of F2, relaxed:
P1; a 5.737, b 9.694, c 9.726, α 61.1, β 73.4, γ 74.8
Na 0.140 0.485 0.791
Na 0.413 0.491 0.500
Na 0.150 0.788 0.490
Na 0.885 0.796 0.794
Na 0.972 0.652 0.309
Na 0.972 0.307 0.660
Na 0.492 0.174 0.801
Na 0.185 0.126 0.139
Na 0.688 0.313 0.967
Na 0.678 0.965 0.316
Na 0.490 0.807 0.178
Na 0.340 0.974 0.634
Na 0.779 0.522 0.104
Na 0.859 0.099 0.507
Na 0.315 0.646 0.973
Ta 0.646 0.642 0.645
V 0.437 0.286 0.339
Sb 0.938 0.984 0.984
O 0.935 0.040 0.761
O 0.901 0.761 0.045
O 0.606 0.056 0.057
O 0.567 0.713 0.428
O 0.561 0.425 0.723
O 0.088 0.896 0.172
O 0.354 0.491 0.244
O 0.247 0.171 0.346
O 0.453 0.233 0.532
O 0.738 0.861 0.571
O 0.722 0.573 0.866
O 0.995 0.565 0.567
O 0.297 0.717 0.720
O 0.728 0.244 0.243
O 0.078 0.180 0.905
Na has 4 or 5 O at 2.23–2.69 Å (uncounted ones from 2.74); Ta has 6 O at 2.00–2.06 Å; V has 4 O at 1.71–1.73 Å; Sb has 5 O at 1.91–2.00 Å.
Volume 13.60 Å³/atom. Energy +7.9 meV/atom.

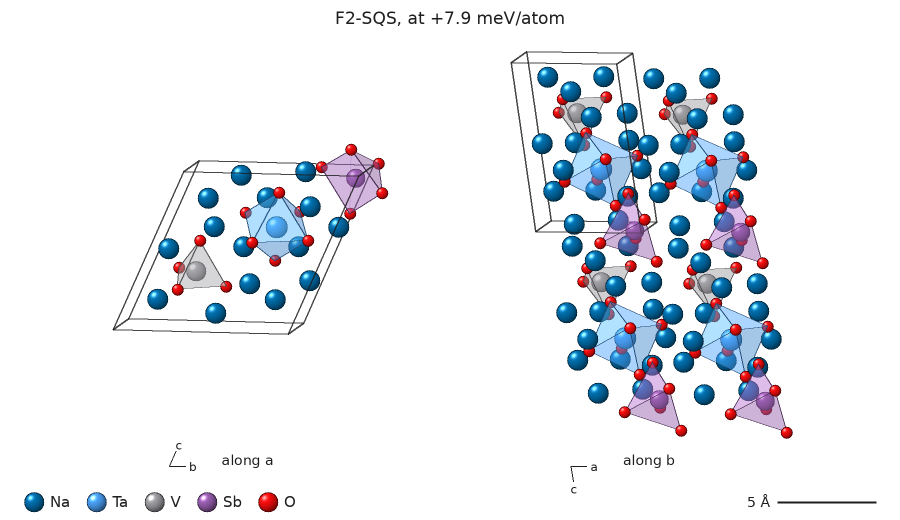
F2-SQS, at +7.9 meV/atom, seen along a (left) and along b (right), with its conventional cell outlined. Polyhedra are drawn round Ta, V and Sb, and the bonds of Na are left out.

## Framework F3

Framework F3 was taken from state S3. In its cell of 33 atoms, V, Sb and Ta share sites, which gives 6 arrangements. With the shared sites taken as alike it has space group P1, and 1 symmetry operations map the cell on itself. Symmetry leaves 6 distinct ones, and all were relaxed.

At 300 K, kT = 0.02585 eV. For F3, the 6 largest terms g exp(−ΔE/kT), with ΔE in eV for the cell of 33 atoms above its lowest ordering, and g the number of arrangements that an ordering stands for:
1 × exp(−0.0000/0.02585) = 1
1 × exp(−0.2236/0.02585) = 0.0001752
1 × exp(−1.5107/0.02585) = 4.181e-26
1 × exp(−2.0133/0.02585) = 1.505e-34
1 × exp(−3.1015/0.02585) = 7.899e-53
1 × exp(−3.4129/0.02585) = 4.64e-58
Z = 1, so F = −kT ln Z = 0.0000 eV for the cell, or 0.00 meV/atom. The mean ΔE is 0.0000 eV, so S = ln Z + ⟨ΔE⟩/kT = 0.000 + 0.002 = 0.002 k for the cell, against ln 6 = 1.792 k for a random arrangement.

The lowest ordering of F3:
P1; a 5.695, b 9.662, c 9.753, α 61.5, β 74.7, γ 74.2
Na 0.761 0.589 0.933
Na 0.289 0.458 0.091
Na 0.108 0.974 0.257
Na 0.406 0.658 0.237
Na 0.368 0.970 0.948
Na 0.414 0.258 0.643
Na 0.924 0.129 0.774
Na 0.584 0.443 0.783
Na 0.105 0.278 0.951
Na 0.071 0.625 0.625
Na 0.927 0.791 0.098
Na 0.565 0.799 0.426
Na 0.279 0.107 0.437
Na 0.767 0.970 0.564
Na 0.845 0.261 0.253
Ta 0.325 0.783 0.757
V 0.858 0.428 0.472
Sb 0.604 0.119 0.103
O 0.954 0.042 0.030
O 0.022 0.533 0.291
O 0.256 0.198 0.178
O 0.840 0.241 0.499
O 0.557 0.525 0.490
O 0.646 0.710 0.684
O 0.521 0.192 0.885
O 0.689 0.338 0.034
O 0.522 0.897 0.172
O 0.688 0.042 0.320
O 0.997 0.401 0.622
O 0.175 0.858 0.568
O 0.327 0.007 0.701
O 0.161 0.596 0.851
O 0.362 0.723 0.978
Na has 4 to 6 O at 2.21–2.62 Å; Ta has 5 O at 1.86–2.00 Å; V has 4 O at 1.72–1.73 Å; Sb has 6 O at 1.99–2.07 Å.
Volume 13.58 Å³/atom. Energy +3.0 meV/atom.

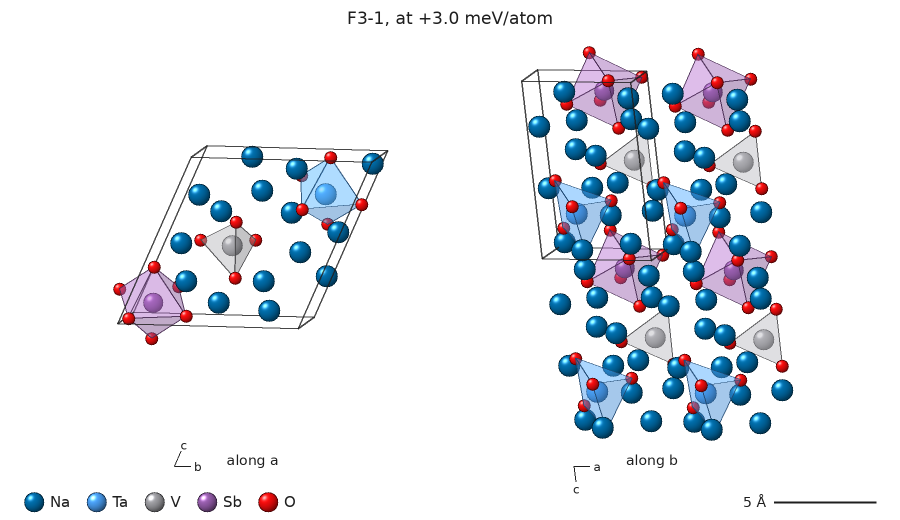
F3-1, at +3.0 meV/atom, seen along a (left) and along b (right), with its conventional cell outlined. Polyhedra are drawn round Ta, V and Sb, and the bonds of Na are left out.

The special quasirandom structure of F3, relaxed:
P1; a 5.688, b 9.676, c 9.751, α 61.6, β 74.1, γ 73.7
Na 0.763 0.593 0.925
Na 0.289 0.461 0.089
Na 0.105 0.976 0.248
Na 0.402 0.664 0.231
Na 0.376 0.968 0.943
Na 0.415 0.250 0.648
Na 0.929 0.116 0.776
Na 0.570 0.446 0.793
Na 0.100 0.274 0.948
Na 0.099 0.622 0.627
Na 0.935 0.794 0.083
Na 0.554 0.802 0.428
Na 0.278 0.099 0.440
Na 0.765 0.962 0.571
Na 0.838 0.256 0.256
Ta 0.604 0.118 0.102
V 0.334 0.782 0.756
Sb 0.862 0.433 0.476
O 0.955 0.042 0.027
O 0.049 0.549 0.284
O 0.253 0.198 0.178
O 0.843 0.231 0.501
O 0.529 0.535 0.491
O 0.633 0.711 0.684
O 0.522 0.192 0.883
O 0.687 0.335 0.036
O 0.522 0.898 0.169
O 0.687 0.039 0.319
O 0.005 0.394 0.646
O 0.180 0.854 0.584
O 0.337 0.994 0.703
O 0.168 0.609 0.850
O 0.369 0.728 0.964
Na has 4 or 5 O at 2.23–2.61 Å; Ta has 6 O at 1.99–2.06 Å; V has 5 O at 1.73–1.89 Å, not counting any longer bonds; Sb has 4 O at 1.87–1.88 Å.
Volume 13.54 Å³/atom. Energy +64.0 meV/atom.

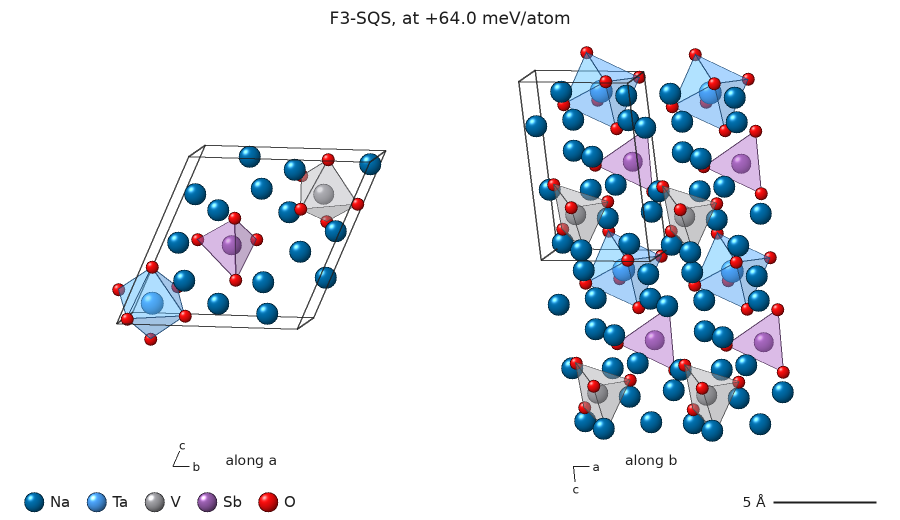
F3-SQS, at +64.0 meV/atom, seen along a (left) and along b (right), with its conventional cell outlined. Polyhedra are drawn round Ta, V and Sb, and the bonds of Na are left out.

## Framework F4

Framework F4 was taken from state S464. In its cell of 33 atoms, Na, V, Sb and Ta share sites, which gives 4896 arrangements. With the shared sites taken as alike it has space group C2, and 2 symmetry operations map the cell on itself. 543 distinct ones were relaxed. A lattice cluster expansion proposed most of them, by importance sampling, but every energy is the potential's own. In 342 the atoms left the framework as they relaxed.

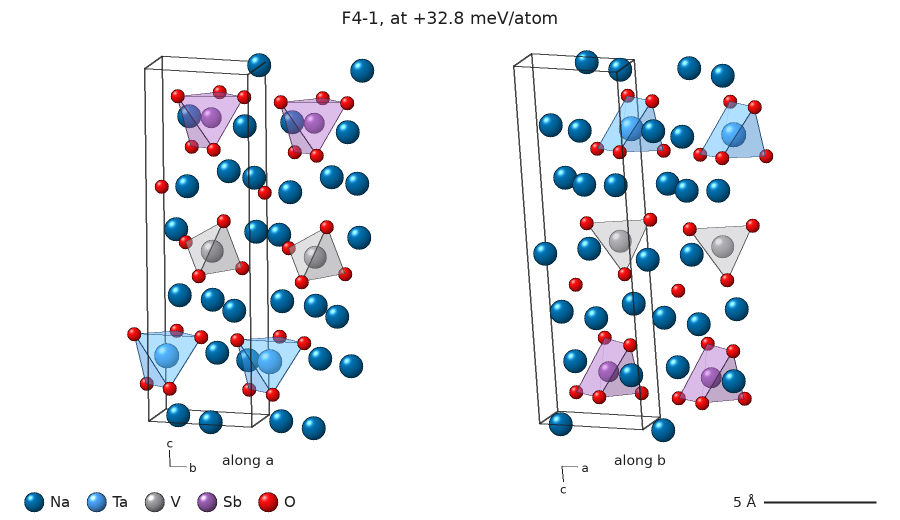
F4-1, at +32.8 meV/atom, seen along a (left) and along b (right), with its conventional cell outlined. Polyhedra are drawn round Ta, V and Sb, and the bonds of Na are left out.

The special quasirandom structure of F4, relaxed:
P1; a 5.660, b 5.951, c 16.700, α 89.5, β 90.0, γ 61.9
Na 0.074 0.591 0.119
Na 0.923 0.795 0.504
Na 0.789 0.416 0.863
Na 0.265 0.108 0.513
Na 0.244 0.221 0.006
Na 0.483 0.648 0.006
Na 0.485 0.841 0.188
Na 0.929 0.469 0.347
Na 0.959 0.129 0.668
Na 0.098 0.641 0.862
Na 0.280 0.421 0.656
Na 0.595 0.456 0.506
Na 0.848 0.991 0.982
Na 0.604 0.133 0.359
Na 0.620 0.795 0.656
Ta 0.811 0.189 0.156
V 0.403 0.051 0.839
Sb 0.277 0.807 0.354
O 0.234 0.945 0.904
O 0.924 0.449 0.587
O 0.638 0.123 0.592
O 0.123 0.968 0.100
O 0.511 0.237 0.891
O 0.664 0.802 0.794
O 0.992 0.087 0.408
O 0.573 0.794 0.415
O 0.737 0.006 0.231
O 0.850 0.449 0.203
O 0.249 0.783 0.603
O 0.267 0.516 0.403
O 0.526 0.312 0.084
O 0.895 0.596 0.983
O 0.170 0.252 0.772
Na has 3 to 6 O at 2.21–2.63 Å; Ta has 4 O at 1.82–1.89 Å; V has 4 O at 1.70–1.74 Å; Sb has 3 O at 1.92–1.93 Å.
Volume 15.03 Å³/atom. Energy +179.0 meV/atom.

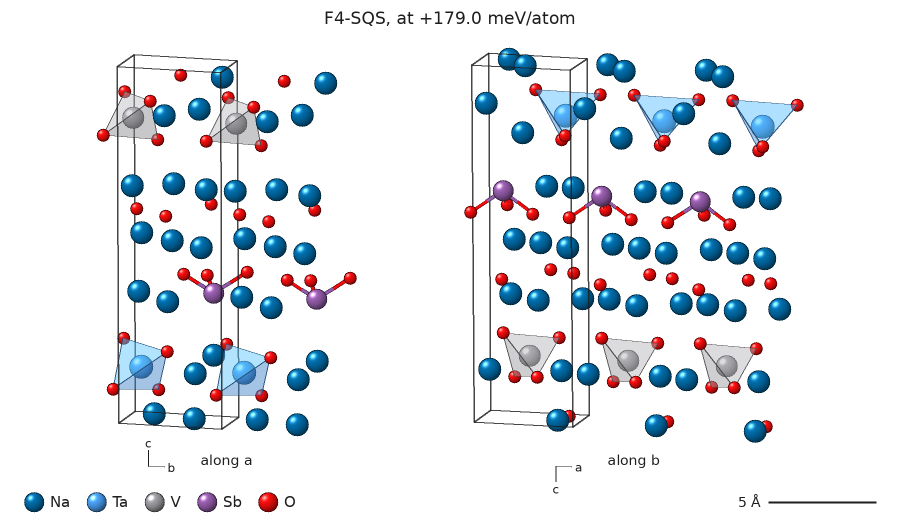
F4-SQS, at +179.0 meV/atom, seen along a (left) and along b (right), with its conventional cell outlined. Polyhedra are drawn round Ta and V, and the bonds of Na are left out.

## Competing phases

285 phases of these elements were relaxed in the same potential. They are known or predicted structures, some with an element swapped. The lowest mixture of them with the composition Na15TaVSbO15, by shares of the atoms, with formation energies in eV per atom:
0.3333 of Na5VO5 (Pbcm), -2.0372
0.0909 of Na2O (Fm-3m), -1.3988
0.3333 of Na5SbO5 (C2/c), -1.7558
0.2424 of Na3TaO4 (C2/m), -2.5241
The mixture's formation energy is -2.0034 and that of the lowest state of Na15TaVSbO15 is -2.0006 eV per atom, so the crystal lies 2.8 meV/atom above the mixture at 0 K, without zero-point energy. At 0 K in this potential, Na15TaVSbO15 is unstable against decomposition into Na5VO5, Na2O, Na5SbO5 and Na3TaO4. A competing phase that the list lacks would raise that height.

Other phases, with the space group that each started in, its formation energy in eV per atom and its height in meV per atom above that mixture's plane, which isn't unique, as the mixture has fewer phases than elements:
Na3SbO3 (I-43m) -1.737, 0
Na5TaO5 (C2/c) -2.212, +5
Na3TaO4 (P2/c) -2.518, +6
Na3VO4 (Pmn21) -2.269, +8
Na3SbO4 (P2/c) -1.878, +12
Na5SbO5 (C2/m) -1.742, +14
Na5SbO5 (C2) -1.742, +14
Na7SbO6 (P1) -1.660, +19
Na3VO4 (I-42m) -2.247, +30
Na5TaO5 (C2/m) -2.185, +32
Na3VO4 (Pbca) -2.243, +34
Na7SbO6 (R3) -1.629, +50
Na4VO4 (P-1) -2.037, +55
Na2O (P42/mnm) -1.335, +64
Na2O (Pnnm) -1.335, +64
Na3SbO3 (P213) -1.668, +69
Na5VO5 (C2/c) -1.962, +76
Na4Sb2O5 (P-1) -1.707, +122
Na4V2O7 (C2/c) -2.316, +163
Na5VO4 (Pmmn) -1.753, +192
Na4V2O7 (C2/m) -2.281, +198
Na2VO3 (Cmc21) -2.239, +200
Na5VO4 (Pmn21) -1.740, +205
Na2VO3 (C2/m) -2.216, +223
Na2VO3 (Fdd2) -2.211, +228
Na3Sb (P63cm) -0.538, +282
Na3Sb (P63/mmc) -0.537, +283
Na3VO3 (P-1) -1.890, +289
Na3Sb (Fm-3m) -0.512, +308
Na7V5O12 (P-1) -2.279, +323
NaTaO3 (Pnma) -2.873, +326
NaTaO3 (Cmcm) -2.871, +328
NaSbO2 (C2/c) -1.659, +332
NaTaO3 (P4/mbm) -2.866, +333
NaSbO2 (Pbca) -1.656, +334
NaSbO3 (R-3) -1.843, +341
Na27Sb10 (C2/m) -0.490, +347
NaSbO3 (Fd-3m) -1.802, +383
NaSbO3 (Pnna) -1.800, +384
Na4V2O5 (Fddd) -1.996, +396
Na8Ta7VO24 (Pm-3m) -2.752, +397
NaSbO3 (Pnma) -1.786, +399
Na2Sb (P-62c) -0.488, +399
Na3V3O8 (C2/c) -2.384, +408
Na7V5O12 (C2) -2.191, +411
Na2Sb (P63/mmc) -0.469, +418
Na2Sb (P-62m) -0.467, +420
Na6O (P63/m) -0.530, +423
NaVO2 (R-3m) -2.341, +423
NaVO3 (Pnma) -2.370, +433
Na3V3O8 (P-3m1) -2.357, +435
NaVO3 (C2/c) -2.367, +436
NaVO2 (P63/mmc) -2.321, +444
Na2V2O5 (Cc) -2.316, +470
Na2V2O5 (Ima2) -2.316, +470
NaVO3 (Ibam) -2.309, +494
NaVO2 (C2/m) -2.268, +496
Na5V6O12 (P-1) -2.358, +500
Na3Sb2 (Immm) -0.419, +522
Na2Sb4O7 (C2/c) -1.596, +531
NaO (P-62m) -1.256, +532
Na2V3O7 (P31c) -2.422, +537
NaO (Immm) -1.248, +541
Na3V4O8 (P-1) -2.365, +542
NaO (Cmce) -1.245, +544
NaO (P63/mmc) -1.242, +547
Na9V14O35 (P2/c) -2.423, +550
Na2Ta4O11 (R-3c) -2.964, +553
Na5Sb4 (C2/m) -0.414, +562
Na3V5O12 (Ia-3d) -2.432, +566
Na2V3O7 (P-1) -2.381, +578
Na2V3O8 (P4bm) -2.341, +618
Na (Im-3m) 0.000, +619
Na (I-43d) 0.000, +619
Na (P63/mmc) 0.000, +619
NaSb (P21/c) -0.403, +619
Na3V5O10 (P-1) -2.383, +620
Na3V5O10 (P1) -2.383, +620
Na2Sb4O11 (R-3c) -1.696, +626
NaV2O5 (Pmmn) -2.423, +634
NaSb (P212121) -0.388, +634
NaV2O5 (Pmmn) -2.420, +637
NaV2O5 (Pnma) -2.416, +641
NaV2O4 (Pnma) -2.429, +642
NaSb (P4/mmm) -0.374, +648
NaTa3O8 (Ibam) -2.990, +659
NaTa3O8 (C2/c) -2.983, +666
NaV2O4 (Pmmn) -2.396, +675
NaV2O4 (C2/c) -2.390, +681
Na2Sb4O11 (C2) -1.628, +694
Na3V5O14 (P31m) -2.294, +701
NaTa3O8 (Pmmn) -2.933, +717
NaSb5O8 (P-1) -1.522, +722
NaSb3O8 (C2/c) -1.658, +722
NaSb3O8 (P21/c) -1.645, +735
NaSb3O8 (P21/c) -1.641, +739
Na5V12O32 (Cm) -2.363, +740
Na2V6O13 (C2/m) -2.423, +760
NaV3O7 (C2) -2.396, +777
NaV2SbO8 (C2/m) -2.113, +784
NaV3O6 (P-1) -2.409, +784
Na2V6O15 (Cm) -2.363, +800
NaSb3O8 (Ibam) -1.569, +812
NaV3O8 (P21/m) -2.340, +814
NaTaO2 (P63/mmc) -2.437, +822
NaSb5O13 (Cmcm) -1.603, +829
NaV3O8 (Pmmn) -2.324, +831
Na2V5O13 (I4mm) -2.284, +832
NaV3O8 (P21/m) -2.322, +833
NaV4O8 (Cm) -2.416, +844
TaSbO4 (Pna21) -2.421, +872
TaSbO4 (Pnna) -2.420, +873
NaV4O10 (C2/m) -2.345, +874
TaSb3O8 (Pc) -1.989, +882
TaSb3O8 (P1) -1.987, +884
NaV6O11 (P63mc) -2.463, +887
NaV6O11 (Cmc21) -2.463, +887
NaV6O11 (P63/mmc) -2.462, +887
SbO2 (C2/c) -1.560, +887
SbO2 (Pna21) -1.556, +892
Sb2O3 (Fd-3m) -1.452, +893
VSbO4 (I41md) -2.068, +895
SbO2 (Pnna) -1.551, +896
Sb2O3 (Pccn) -1.446, +900
NaSb2 (C2/m) -0.254, +902
NaV5O10 (P1) -2.394, +907
V9Sb7O32 (P-1) -2.115, +913
VSb2O5 (Pnma) -1.855, +916
VSbO4 (Cmmm) -2.047, +916
VSb2O5 (C2/c) -1.854, +917
Sb2O3 (P21/c) -1.424, +922
TaSbO4 (P-1) -2.371, +923
Ta2O5 (C2/c) -3.044, +927
Sb2O3 (P212121) -1.416, +929
NaV6O15 (Cm) -2.349, +929
TaVO4 (I41md) -2.871, +938
Sb4O7 (P-1) -1.462, +939
Ta9VO25 (I-4) -2.975, +939
V2SbO6 (P42/mnm) -2.195, +941
Ta2O5 (C2) -3.023, +948
Ta2O5 (Pmmn) -3.022, +948
TaVO4 (Pbcn) -2.857, +953
Ta2O5 (P2/m) -3.015, +956
TaVO4 (Cmmm) -2.836, +974
TaSbO5 (C2/c) -2.265, +981
VSbO4 (Pnna) -1.983, +981
TaV2O6 (P42/mnm) -2.714, +985
Ta12O29 (C2/m) -2.981, +1014
Sb6O13 (P21/m) -1.457, +1018
Sb6O13 (Imm2) -1.457, +1018
Ta2VO6 (P42/mnm) -2.898, +1022
V5O9 (P-1) -2.494, +1022
V4O7 (P-1) -2.504, +1023
V5O9 (P-1) -2.494, +1023
V3O5 (C2/c) -2.520, +1024
V3O5 (C2/c) -2.520, +1025
V3O5 (P21/c) -2.519, +1026
TaVO5 (P21/c) -2.662, +1026
V6O11 (P-1) -2.483, +1027
TaVO5 (Pnma) -2.661, +1027
V6O11 (P-1) -2.482, +1028
V8O15 (P-1) -2.473, +1030
V7O13 (P-1) -2.475, +1030
V9O17 (P-1) -2.468, +1031
V9O17 (P-1) -2.467, +1033
V2Sb4O11 (P1) -1.744, +1038
VO2 (P21/c) -2.441, +1038
VO2 (P42/mnm) -2.433, +1047
Sb2O5 (C2/c) -1.472, +1049
V6O13 (P21/c) -2.398, +1055
V6O13 (C2/m) -2.395, +1057
V2O3 (C2/c) -2.523, +1061
V6O13 (Fmmm) -2.389, +1063
V2O3 (Ia-3) -2.516, +1067
NaTa4O8 (Pmmn) -2.798, +1071
NaTa4O8 (Cm) -2.798, +1071
V4O9 (Pnma) -2.368, +1071
V3O7 (C2/c) -2.346, +1082
V6O11 (Cmcm) -2.424, +1086
Ta5O12 (P1) -2.914, +1087
V7Sb3O24 (R3) -2.052, +1094
Na2O3 (I-43d) -0.929, +1094
V3O7 (I4/mmm) -2.333, +1094
VSbO5 (C2/c) -1.866, +1097
V3O7 (Pmmn) -2.328, +1100
VSb4O12 (P1) -1.585, +1104
Ta3O7 (I4/mmm) -2.914, +1108
V5O8 (C2/m) -2.443, +1117
V2O5 (Pmmn) -2.286, +1120
V2O5 (P21/m) -2.279, +1127
V2O3 (C2/m) -2.439, +1145
Ta3O8 (Pmma) -2.773, +1152
V5O12 (P1) -2.262, +1157
V2O5 (Pnma) -2.242, +1163
V5O12 (P21/c) -2.242, +1176
V5O12 (C2) -2.238, +1180
V5O12 (C2) -2.209, +1210
NaSb5 (Pnma) -0.046, +1244
V3O4 (Fd-3m) -2.373, +1255
VSbO2 (R-3m) -1.706, +1260
Ta6O13 (C2/m) -2.814, +1263
V3O4 (Pbcm) -2.364, +1264
Sb3O8 (P2/c) -1.245, +1295
TaO2 (I41/a) -2.818, +1321
TaO2 (P21/c) -2.818, +1322
TaO2 (I41/a) -2.816, +1324
TaO2 (Pbca) -2.812, +1328
NaO2 (Pnnm) -0.833, +1346
NaO2 (Pa-3) -0.829, +1350
NaO2 (P21/c) -0.815, +1364
NaO2 (Pbca) -0.808, +1371
VO3 (C2/m) -1.978, +1372
Sb (R-3m) 0.000, +1424
Sb (Pmma) 0.044, +1468
Sb (Pm-3m) 0.044, +1468
VO (Pm-3m) -2.126, +1614
NaO3 (Imm2) -0.576, +1798
VSb4 (C2/c) 0.022, +2065
NaO4 (P4/mbm) -0.424, +2067
Ta4O5 (P42/nmc) -2.410, +2123
Na2O9 (P21/c) -0.393, +2140
NaV3Sb5 (P6/mmm) -0.200, +2167
VSb2 (C2/m) -0.182, +2275
VSb2 (I4/mcm) -0.157, +2299
VSb2 (Pnnm) -0.045, +2411
NaO8 (Cm) -0.184, +2515
NaO8 (C2/m) -0.173, +2526
NaO8 (C2) -0.173, +2526
V3Sb4 (C2/m) -0.180, +2571
TaO (Pm-3m) -2.156, +2574
VSb (Pnma) -0.182, +2790
TaSb2 (C2/m) -0.270, +2846
VSb (P63/mmc) -0.102, +2870
V5Sb4 (I4/m) -0.212, +2932
O2 (C2/m) 0.000, +2959
O2 (C2/m) 0.000, +2960
O2 (P41212) 0.003, +2962
V4Sb3 (C2/m) -0.137, +3056
V3Sb2 (R-3m) -0.225, +3057
V4Sb3 (Cmcm) -0.099, +3094
V5Sb3 (Pnma) -0.141, +3219
V2Sb (I4/mmm) -0.193, +3296
V3Sb (Pm-3n) -0.301, +3446
V8O (P42/mnm) -0.535, +3811
Ta5Sb4 (I4/m) -0.265, +3979
V (Im-3m) 0.000, +4520
V (Fm-3m) 0.234, +4755
V (P63/mmc) 0.262, +4783
TaV5 (P63/mmc) 0.017, +4867
Ta3Sb (Pm-3n) -0.193, +5038
TaV2 (P63/mmc) -0.103, +5077
TaV2 (Fd-3m) -0.098, +5082
Ta4V9 (R-3m) -0.033, +5096
Ta6V7 (R-3m) -0.065, +5369
Ta6O (C2/m) -0.616, +5378
TaV (P63/mmc) -0.052, +5458
Ta7V6 (R-3m) -0.038, +5548
Ta5Sb (Cmmm) -0.082, +5572
Ta7Sb (F4132) -0.126, +5740
Ta15Sb (Fm-3) -0.059, +6123
Ta5V (Cmmm) 0.026, +6196
Ta8V (I4/mmm) 0.017, +6297
Ta (Im-3m) 0.000, +6500
Ta (P-421m) 0.008, +6508
Ta (P42/mnm) 0.008, +6508

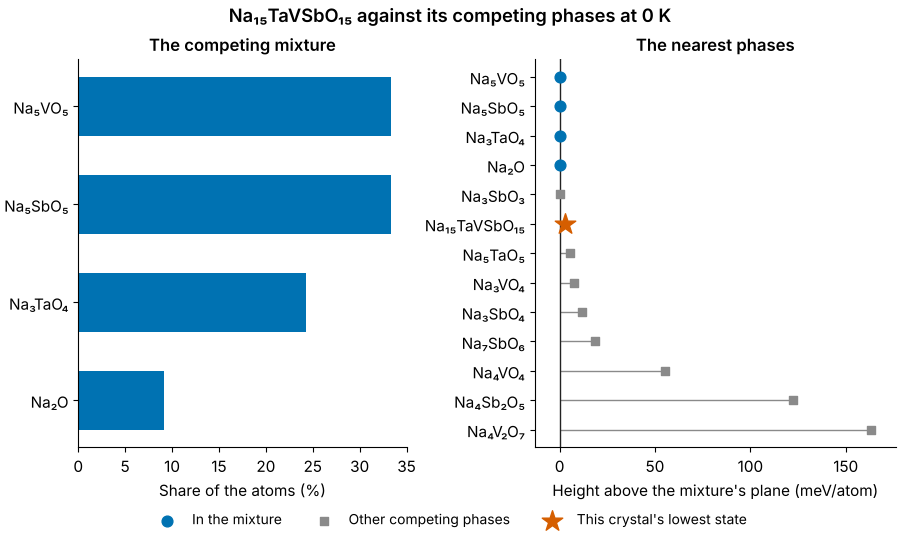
At 0 K the lowest state of Na15TaVSbO15 lies 2.8 meV/atom above the lowest mixture of the competing phases that were tried, which by shares of the atoms is 33% Na5VO5, 33% Na5SbO5, 24% Na3TaO4 and 9.1% Na2O. On the right, the lowest form of each nearby phase is set against a plane through the mixture's energies. With fewer phases than elements that plane isn't unique, so the other phases' heights depend on its choice.

## The polymorphs against temperature

A polymorph is one ordered structure, or one framework with all its orderings, and states of nearly the same structure count as one. Its free energy is its static energy, with the free energy of its own orderings if it has any, plus harmonic vibrations, which for a framework are interpolated between those of up to three orderings. The symmetry copies of a framework's lowest ordering don't count as entropy in it, though some may remain where its symmetry wasn't found. Polymorphs don't mix: at each temperature the crystal takes the one of lowest free energy. The harmonic estimate flatters floppy frameworks, above all when hot, and knows nothing of melting. Orderings are worked out for only a few frameworks at most, so any other polymorph has no entropy of mixing, and its free energy is an upper bound.

The polymorphs in order of free energy at 300 K, with the space group (at a tolerance of its own, so it can differ from the other tables') and the volume in Å³/atom of the lowest state, and the energy in meV per atom above the products: static, and then the free energy at 100, 300, 600 and 900 K:
F2, P1, 13.58: +3.0; +4.1, +5.2, +7.3, +9.3 (orderings of one framework)
F1, Cm, 13.49: +2.8; +4.0, +5.3, +7.6, +9.9 (orderings of one framework)
F3, P1, 13.58: +5.8; +6.8, +7.7, +9.4, +11.0 (orderings of one framework)
S5, Cm, 13.59: +6.7; +7.6, +8.4, +10.0, +11.6
S4, P1, 13.68: +6.6; +7.8, +9.1, +11.5, +12.0 (orderings of one framework, which takes in F4)
S7, Cm, 13.51: +7.1; +8.2, +9.5, +11.8, +14.1
S9, Cm, 13.34: +8.0; +9.1, +10.3, +12.5, +14.8
S8, P1, 13.24: +7.6; +9.0, +10.7, +13.8, +16.9
S11, Cm, 13.46: +9.1; +9.9, +10.8, +12.4, +14.1
S10, Cm, 13.34: +8.6; +9.6, +10.9, +13.1, +15.3
S12, Cm, 13.40: +9.2; +10.1, +11.0, +12.8, +14.6
S23, P1, 13.63: +10.8; +11.2, +11.1, +11.2, +11.4
S13, P1, 13.44: +9.2; +10.3, +11.5, +13.6, +15.8
S19, P1, 13.66: +10.6; +11.2, +11.6, +12.4, +13.3
S15, P1, 13.59: +10.0; +10.9, +11.6, +13.0, +14.4
S47, P1, 13.70: +13.0; +13.3, +13.2, +13.4, +13.6
S67, P1, 13.72: +15.7; +16.4, +17.0, +18.3, +19.6
S146, P1, 13.78: +20.9; +21.2, +20.9, +20.8, +20.8
S232, P1, 13.48: +28.8; +29.1, +28.9, +28.8, +28.8 (vibrations borrowed from the most alike state)
F4-1, P1, 13.81: +35.6; +35.0, +33.8, +31.6, +29.1 (vibrations borrowed from the most alike state)

Would Na15TaVSbO15 split into other compounds? At each temperature in K, its lowest polymorph, that polymorph's free energy in meV per atom above the products', so that it splits where this is positive, and the reaction:
0 (static): S1, +2.8; Na15TaVSbO15 → Na5VO5 + Na2O + Na5SbO5 + Na3TaO4
100: F1, +4.0; Na15TaVSbO15 → Na5VO5 + Na2O + Na5SbO5 + Na3TaO4
200: F2, +4.6; Na15TaVSbO15 → Na5VO5 + Na2O + Na5SbO5 + Na3TaO4
300: F2, +5.2; Na15TaVSbO15 → Na5VO5 + Na2O + Na5SbO5 + Na3TaO4
450: F2, +6.2; Na15TaVSbO15 → Na5VO5 + Na2O + Na5SbO5 + Na3TaO4
600: F2, +7.3; Na15TaVSbO15 → Na5VO5 + Na2O + Na5SbO5 + Na3TaO4
750: F2, +8.3; Na15TaVSbO15 → Na5VO5 + Na2O + Na5SbO5 + Na3TaO4
900: F2, +9.3; Na15TaVSbO15 → Na5VO5 + Na2O + Na5SbO5 + Na3TaO4

In this potential, at 100 and 200 K Na15TaVSbO15 is within 5 meV/atom of Na2O, Na3TaO4, Na5SbO5 and Na5VO5, which is taken as too close to call; at 300, 450, 600, 750 and 900 K it is unstable, and would split into Na2O, Na3TaO4, Na5SbO5 and Na5VO5. The products are the lowest mixture of the competing phases at each temperature, as ordered harmonic solids or ideal gases at 1 bar. There are no liquids, so a temperature at which a gas appears is rough. They form no solid solutions, which flatters a hot crystal. Nothing here says how fast it would split. Among the products at 0 K, Na5SbO5 and Na3TaO4 came from a known structure with an element swapped.

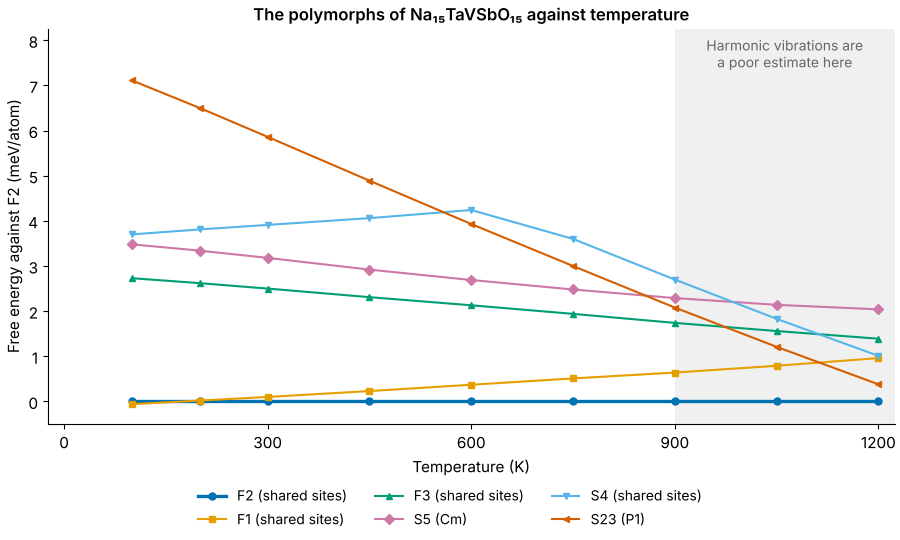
The free energies of the 6 polymorphs that come nearest to the lowest at some temperature up to 900 K, each with harmonic vibrations and any orderings of its own. The lowest is F1 at 100 K and F2 from 200 to 900 K. The next is F1 at 300 K, 0.1 meV/atom higher, and F1 at 900 K, 0.6 meV/atom higher.

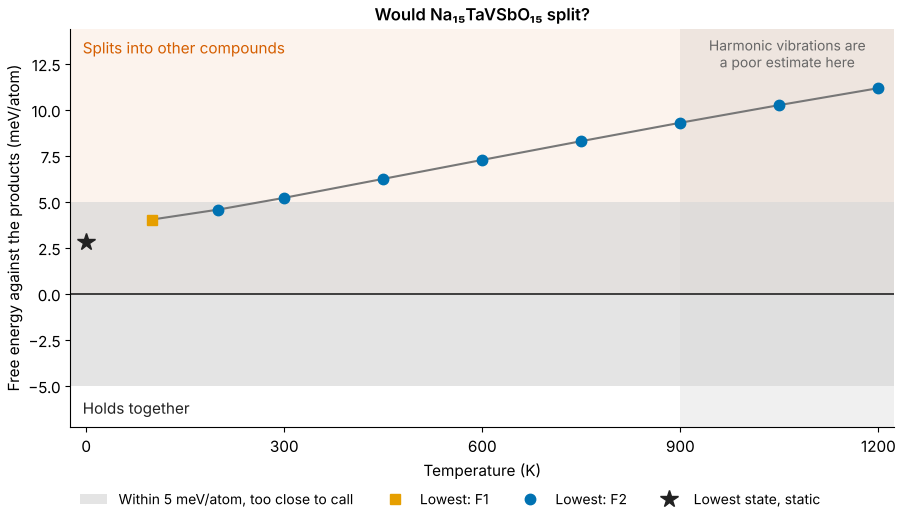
The free energy of the lowest polymorph against the lowest products at each temperature, in the learned potential with harmonic vibrations on both sides. It lies at +5.2 meV/atom at 300 K and +9.3 at 900 K. The products are Na2O, Na3TaO4, Na5SbO5 and Na5VO5 at 300 K, and the same at 900 K. They form no solid solutions, and nothing is allowed to melt.
